# The statistical mechanics of Ta4Se3O19

The nominal charges in Ta4Se3O19 are Ta +5, Se +6 and O -2. This works out the orderings within each of its polymorphs, which polymorph is lowest at each temperature, and whether it would split into other compounds. These energies come from a learned interatomic potential, not from DFT, and are for static structures at zero pressure. Heights are in meV per atom above the lowest state that the search found. A structure is given by its space group, its conventional cell in Å and degrees, and one atom of each site, with its Wyckoff position and fractional coordinates. Wave vectors and meshes refer to the primitive cell that was calculated, which isn't always the one printed. An atom's neighbours are those within 1.2 times the distance of its nearest, with each distance scaled by the two atoms' covalent radii, and any within the sum of those radii.

## Exchanges

The energy in eV to exchange two atoms and relax, from the cheapest to the dearest exchange tried:
In S1, in a cell of 52 atoms: Se with Ta, 2.52 to 4.07.
In S2, in a cell of 52 atoms: Se with Ta, 1.88 to 3.68.
In S3, in a cell of 52 atoms: Se with Ta, 2.65 to 4.91.
In S4, in a cell of 52 atoms: Se with Ta, 1.49 to 4.94.
In S5, in a cell of 52 atoms: Se with Ta, 2.32 to 4.41.
In S6, in a cell of 52 atoms: Se with Ta, 1.57 to 3.89.
In S7, in a cell of 52 atoms: Se with Ta, 2.66 to 4.67.
In S8, in a cell of 52 atoms: Se with Ta, 2.57 to 4.66.
In S9, in a cell of 52 atoms: Se with Ta, 1.96 to 3.79.
In S10, in a cell of 52 atoms: Se with Ta, 1.06 to 3.96.
In S11, in a cell of 52 atoms: Se with Ta, 2.42 to 4.15.
In S12, in a cell of 52 atoms: Se with Ta, 2.11 to 4.12.

## Competing phases

56 phases of these elements were relaxed in the same potential. They are known or predicted structures, some with an element swapped. The lowest mixture of them with the composition Ta4Se3O19, by shares of the atoms, with formation energies in eV per atom:
0.1346 of Ta2O5 (C2/c), -3.0440
0.7500 of Ta2Se2O9 (P21/c), -2.0313
0.1154 of O2 (R-3m), -0.0002
The mixture's formation energy is -1.9333 and that of the lowest state of Ta4Se3O19 is -1.9050 eV per atom, so the crystal lies 28.3 meV/atom above the mixture at 0 K, without zero-point energy. At 0 K in this potential, Ta4Se3O19 is unstable against decomposition into Ta2O5, Ta2Se2O9 and O2. A competing phase that the list lacks would raise that height.

Other phases, with the space group that each started in, its formation energy in eV per atom and its height in meV per atom above that mixture's plane:
O2 (P41212) 0.001, +1
Ta2O5 (C2) -3.023, +21
Ta2O5 (P2/m) -3.023, +21
Ta2O5 (Pmmn) -3.022, +22
TaSeO5 (P1) -1.805, +82
SeO2 (P42/mbc) -0.757, +93
SeO2 (Pbam) -0.757, +93
SeO2 (Pmc21) -0.752, +98
SeO2 (Pmc21) -0.750, +100
Ta3O8 (Pmma) -2.772, +133
Ta12O29 (C2/m) -2.981, +137
Se2O5 (P21/c) -0.585, +144
Ta5O12 (P1) -2.913, +220
Ta3O7 (I4/mmm) -2.913, +283
Ta6O13 (C2/m) -2.814, +551
TaO2 (I41/a) -2.818, +734
TaO2 (P21/c) -2.817, +734
TaO2 (I41/a) -2.815, +736
TaO2 (Pbca) -2.812, +740
Ta4O5 (P42/nmc) -2.409, +2326
Se (P3221) 0.000, +2549
Se (P3121) 0.000, +2549
Se (P21/c) 0.020, +2569
TaO (Pm-3m) -2.155, +3172
TaSe5 (Cmcm) -0.465, +3434
Ta2Se9 (P-1) -0.547, +3475
Ta2Se9 (C2/c) -0.547, +3476
TaSe4 (P4/mcc) -0.587, +3583
TaSe3 (P21/m) -0.778, +3797
TaSe3 (P21/m) -0.771, +3804
TaSe2 (P63/mmc) -0.953, +4298
TaSe2 (P-6m2) -0.952, +4299
TaSe2 (R3m) -0.950, +4300
TaSe2 (Cmcm) -0.873, +4378
Ta7Se12 (C2/m) -0.941, +4594
Ta5Se8 (C2/m) -0.890, +4776
Ta2Se3 (P21/m) -0.906, +4885
Ta2Se3 (C2/m) -0.902, +4889
Ta2Se3 (C2/m) -0.870, +4921
Ta3Se4 (P63/m) -0.877, +5146
Ta3Se2 (Aem2) -0.650, +6762
Ta2Se (P4/nmm) -0.546, +7406
Ta2Se (C2/m) -0.520, +7432
Ta2Se (Pbcm) -0.510, +7442
Ta5Se2 (I4/mmm) -0.471, +7867
Ta3Se (P4/nmm) -0.413, +8214
Ta6O (C2/m) -0.616, +8516
Ta6Se (P4/nmm) -0.233, +9263
Ta (Im-3m) 0.000, +10654
Ta (P-421m) 0.008, +10662
Ta (P42/mnm) 0.008, +10662

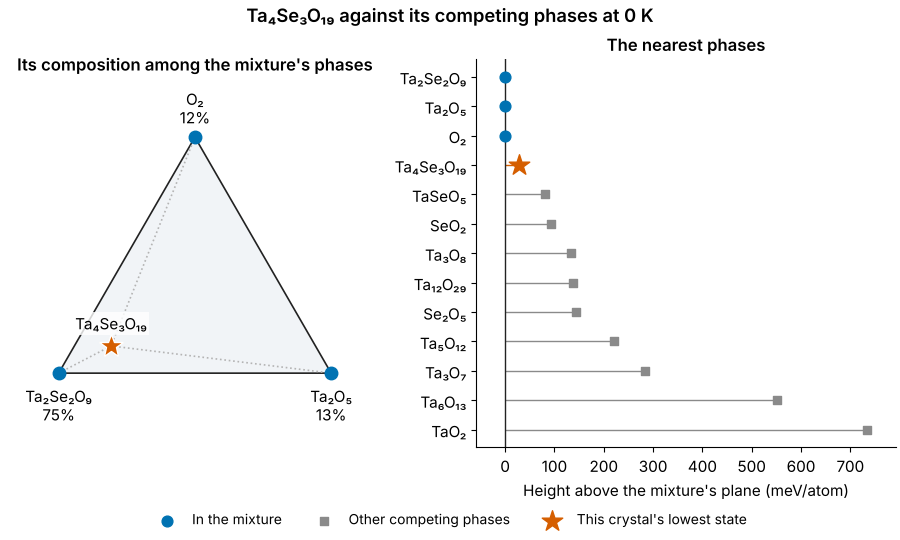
At 0 K the lowest state of Ta4Se3O19 lies 28.3 meV/atom above the lowest mixture of the competing phases that were tried, which by shares of the atoms is 75% Ta2Se2O9, 13% Ta2O5 and 12% O2. On the right, the lowest form of each nearby phase is set against a plane through the mixture's energies.

## The polymorphs against temperature

A polymorph is one ordered structure, or one framework with all its orderings, and states of nearly the same structure count as one. Its free energy is its static energy, with the free energy of its own orderings if it has any, plus harmonic vibrations, which for a framework are interpolated between those of up to three orderings. The symmetry copies of a framework's lowest ordering don't count as entropy in it. Polymorphs don't mix: at each temperature the crystal takes the one of lowest free energy. The harmonic estimate flatters floppy frameworks, above all when hot, and knows nothing of melting. Orderings are worked out for only a few frameworks at most, so any other polymorph has no entropy of mixing, and its free energy is an upper bound.

The polymorphs in order of free energy at 300 K, with the space group (at a tolerance of its own, so it can differ from the other tables') and the volume in Å³/atom of the lowest state, and the energy in meV per atom above the products: static, and then the free energy at 100, 300, 600 and 900 K:
S1, P1, 13.63: +28.3; +34.4, +53.9, +82.3, +141.6
S3, P1, 13.75: +35.2; +41.1, +59.7, +87.0, +145.1
S2, P1, 13.70: +34.7; +40.7, +59.8, +87.9, +146.6
S10, P1, 14.21: +43.5; +47.8, +64.3, +88.0, +142.4
S5, P1, 13.58: +39.6; +45.9, +65.3, +93.8, +153.1
S7, P1, 13.67: +40.7; +46.7, +65.8, +93.8, +152.5
S11, P1, 13.74: +44.2; +49.4, +67.0, +92.6, +148.9
S4, P1, 14.40: +37.1; +46.9, +68.3, +101.1, +165.0
S8, P1, 13.65: +42.6; +49.2, +68.9, +98.0, +157.8
S9, P1, 13.48: +43.4; +49.8, +69.2, +97.8, +157.2
S19, P1, 13.90: +47.7; +52.4, +69.3, +93.8, +148.9
S18, P1, 13.86: +47.5; +52.4, +69.6, +94.5, +150.2
S20, P1, 14.05: +48.0; +52.6, +70.0, +94.9, +150.5
S28, P1, 14.24: +49.4; +53.8, +70.3, +94.1, +148.6
S12, P1, 13.43: +45.0; +51.4, +70.9, +99.6, +159.0
S38, P1, 14.54: +51.0; +55.3, +71.2, +94.4, +148.3 (soft modes, so its free energy is rough)
S32, P1, 13.83: +49.3; +54.1, +71.5, +96.1, +151.5 (its lowest state is S25)
S6, P1, 14.43: +39.6; +49.9, +71.6, +105.1, +169.8
S88, P1, 14.77: +58.7; +68.6, +89.8, +122.3, +186.0

Would Ta4Se3O19 split into other compounds? At each temperature in K, its lowest polymorph, that polymorph's free energy in meV per atom above the products', so that it splits where this is positive, and the reaction:
0 (static): S1, +28.3; 2 Ta4Se3O19 → Ta2O5 + 3 Ta2Se2O9 + 6 O (as solid O2)
100: S1, +34.4; 2 Ta4Se3O19 → Ta2O5 + 3 Ta2Se2O9 + 3 O2 (gas)
200: S1, +44.1; 2 Ta4Se3O19 → Ta2O5 + 3 Ta2Se2O9 + 3 O2 (gas)
300: S1, +53.9; 2 Ta4Se3O19 → Ta2O5 + 3 Ta2Se2O9 + 3 O2 (gas)
450: S1, +68.2; 2 Ta4Se3O19 → Ta2O5 + 3 Ta2Se2O9 + 3 O2 (gas)
600: S1, +82.3; 2 Ta4Se3O19 → Ta2O5 + 3 Ta2Se2O9 + 3 O2 (gas)
750: S1, +96.6; 2 Ta4Se3O19 → 4 Ta2O5 + 6 SeO2 (gas) + 3 O2 (gas)
900: S1, +141.6; 2 Ta4Se3O19 → 4 Ta2O5 + 6 SeO2 (gas) + 3 O2 (gas)

In this potential, at 100, 200, 300, 450 and 600 K Ta4Se3O19 is unstable, and would split into Ta2O5, Ta2Se2O9 and O2 gas; at 750 and 900 K it is unstable, and would split into Ta2O5, O2 gas and SeO2 gas. The products are the lowest mixture of the competing phases at each temperature, as ordered harmonic solids or ideal gases at 1 bar. There are no liquids, so a temperature at which a gas appears is rough. They form no solid solutions, which flatters a hot crystal. Nothing here says how fast it would split. Among the products at 0 K, Ta2O5 and Ta2Se2O9 came from a known structure with an element swapped. Ta2Se2O9 had over 1% of imaginary modes in a small supercell, which were counted as real, so the products' free energy is rough.

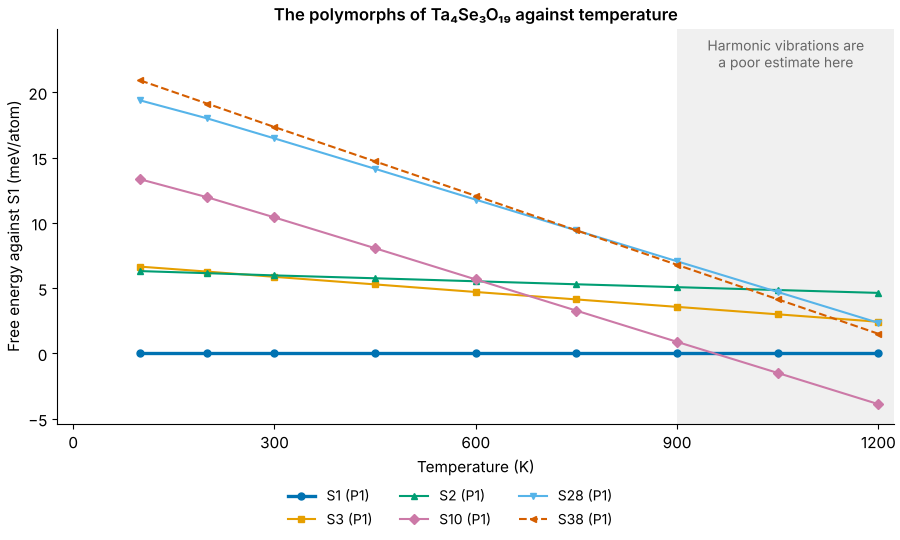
The free energies of the 6 polymorphs that come nearest to the lowest at some temperature up to 900 K, each with harmonic vibrations and any orderings of its own. The lowest is S1 from 100 to 900 K. The next is S3 at 300 K, 5.9 meV/atom higher, and S10 at 900 K, 0.9 meV/atom higher. Dashed lines are rough: S38 owes much to soft modes, where the harmonic estimate is poor.

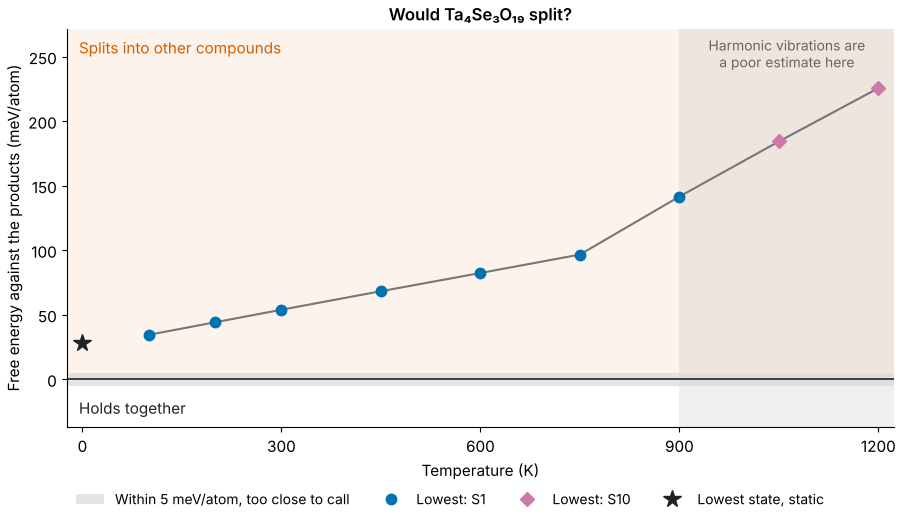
The free energy of the lowest polymorph against the lowest products at each temperature, in the learned potential with harmonic vibrations on both sides. It lies at +53.9 meV/atom at 300 K and +141.6 at 900 K. The products are Ta2O5, Ta2Se2O9 and O2 gas at 300 K, and Ta2O5, O2 gas and SeO2 gas at 900 K. They form no solid solutions, and nothing is allowed to melt.
